# Electron–phonon coupling and superconductivity: Zn4Cu5Si2, polymorph F1

Zn4Cu5Si2 is treated as an alloy, with no charges.

## Electron–phonon coupling and superconductivity of Zn4Cu5Si2 in polymorph F1

Structure: F1-1 (P2/m), 22 atoms; these results are for that ordering alone

Phonons scatter a metal's electrons between states at the Fermi level, and the strength λ of that scattering sets their extra mass and whether they pair. It is λ = N Σ ⟨|∂H/∂q|²⟩/ω², summed over the modes of a supercell, where N is its density of states for one spin, q is a mode's mass-weighted amplitude, and the mean is over pairs of states at the Fermi level.

The modes are sorted by frequency into groups. A group's modes are displaced together, each by A/ω with a random sign, so that the mean square change ΔH of the Hamiltonian is A² times the group's sum, apart from cross terms that average out over patterns of signs. A is set so that no atom moves by more than 0.04 Å. VASP calculates each arrangement forward and reversed. Its Hamiltonian is rebuilt among the states at rest within 2 eV of the Fermi level, from its levels and the overlaps of the smooth orbitals, and ΔH is half the difference of the two.

Gaussians stand for the Fermi surface, and their width is their standard deviation. S is the weighted sum of |ΔH|² over pairs of different states, and P their weight. Pairs that lie too close in wave vector for the supercell to tell apart have the rest of the weight, n² − P, where n is the mesh's own density of states. They take D, the variance of the states' own shifts. So the mean square is [S + (n² − P) D]/n², or S/P where P exceeds n².

The modes are those of the learned potential PET-MAD. The same runs correct their stiffness: r is DFT's restoring work on a group, −Σ F·u over the atoms' forces and displacements, over the potential's, which is A² for each mode. A group's coupling is then λ = N × mean square/(A² r), and its frequency is the potential's times √r.

### The density of states

The electron density of the primitive cell of 22 atoms was converged on a mesh of 5×5×3, in r²SCAN+rVV10:

```
ENCUT = 500
EDIFF = 2.2e-06
NBANDS = 131
ISMEAR = 0
SIGMA = 0.15
METAGGA = R2SCAN
LUSE_VDW = True
BPARAM = 11.95
CPARAM = 0.0093
ISYM = -1
```

```
       N       E                     dE             d eps       ncg     rms          rms(c)
DAV:   1    -0.210429424878E+03   -0.21043E+03   -0.97796E+00 15480   0.272E+01    0.124E+01
DAV:   2    -0.209959690854E+03    0.46973E+00   -0.10728E+01 14355   0.386E+01    0.826E+00
DAV:   3    -0.209505455677E+03    0.45424E+00   -0.23608E+00 14925   0.221E+01    0.181E+00
DAV:   4    -0.209512768227E+03   -0.73126E-02   -0.19897E-01 15630   0.729E+00    0.152E+00
DAV:   5    -0.209513551607E+03   -0.78338E-03   -0.44429E-02 14970   0.359E+00    0.804E-01
DAV:   6    -0.209513422024E+03    0.12958E-03   -0.15019E-02 16050   0.187E+00    0.251E-01
DAV:   7    -0.209513367307E+03    0.54717E-04   -0.46756E-03 16005   0.129E+00    0.107E-01
DAV:   8    -0.209513428250E+03   -0.60943E-04   -0.93525E-04 15735   0.311E-01    0.108E-01
DAV:   9    -0.209513437284E+03   -0.90339E-05   -0.81457E-05 15585   0.705E-02    0.101E-01
DAV:  10    -0.209513438688E+03   -0.14044E-05   -0.32869E-06  7485   0.314E-02
   1 F= -.20951344E+03 E0= -.20949169E+03  d E =-.434898E-01
 E-fermi :   7.4175
```

With that density and the kinetic-energy density held, the levels were found again on a mesh of 9×9×6, where the electrons fill them to 7.4697 eV. That mesh gives:

| Gaussians' width (eV) | States per eV, spin and cell at the Fermi level |
| --- | --- |
| 0.05 | 1.9977 |
| 0.1 | 2.0321 |
| 0.15 | 1.9879 |
| 0.2 | 1.9817 |
| 0.3 | 2.0273 |

With Gaussians of 0.1 eV, from −1 to +1 eV about the Fermi level in steps of 0.05 eV, it is:

```
2.886 2.750 2.646 2.587 2.568 2.577 2.590 2.598 2.617 2.653 2.684 2.676 2.611 2.501 2.372 2.253 2.165 2.113 2.087 2.066 2.032 1.976 1.885 1.752 1.608 1.524 1.557 1.697 1.863 1.969 1.987 1.955 1.924 1.903 1.865 1.798 1.732 1.721 1.798 1.961 2.182
```

λ and the Sommerfeld coefficient take the density of states at 0.05 eV, 0.182 per eV and atom, the narrowest width that agrees within a tenth with the 0.172 of the carriers' calculation, which interpolates the bands and smears them as at 300 K. Their difference is taken as its error, which that choice keeps under a tenth.

### The main supercell, of 88 atoms

Its vectors are 11.17, 11.67 and 11.76 Å long. The potential's phonons, in THz, are:

```
0.93 1.59 1.60 1.66 1.66 1.73 1.75 1.76 1.84 1.91 2.03 2.05 2.08 2.12 2.12 2.16
2.16 2.28 2.34 2.37 2.38 2.42 2.45 2.49 2.52 2.58 2.63 2.63 2.64 2.65 2.69 2.69
2.70 2.71 2.72 2.74 2.75 2.79 2.84 2.92 2.93 2.96 2.98 2.99 3.01 3.01 3.02 3.04
3.05 3.06 3.07 3.09 3.10 3.12 3.14 3.14 3.17 3.20 3.22 3.23 3.25 3.26 3.27 3.33
3.33 3.38 3.39 3.40 3.47 3.50 3.50 3.51 3.52 3.52 3.54 3.56 3.57 3.60 3.60 3.62
3.63 3.67 3.69 3.71 3.71 3.77 3.81 3.85 3.87 3.89 3.91 3.91 3.93 3.97 3.99 4.01
4.01 4.05 4.05 4.09 4.09 4.10 4.10 4.15 4.16 4.21 4.22 4.22 4.27 4.27 4.28 4.28
4.28 4.29 4.31 4.33 4.37 4.40 4.42 4.48 4.49 4.50 4.53 4.54 4.54 4.55 4.60 4.61
4.63 4.64 4.68 4.72 4.72 4.74 4.75 4.76 4.77 4.79 4.81 4.84 4.84 4.91 4.92 4.94
4.94 4.95 4.98 5.03 5.03 5.05 5.05 5.12 5.14 5.29 5.30 5.35 5.38 5.41 5.43 5.46
5.46 5.46 5.47 5.48 5.54 5.55 5.57 5.65 5.66 5.66 5.69 5.69 5.70 5.70 5.76 5.76
5.78 5.80 5.83 5.83 5.84 5.93 5.94 5.98 5.99 6.00 6.01 6.02 6.03 6.04 6.15 6.16
6.20 6.23 6.27 6.38 6.44 6.46 6.49 6.49 6.55 6.55 6.56 6.61 6.62 6.62 6.63 6.65
6.78 6.81 6.82 6.92 6.93 8.21 8.28 8.32 8.33 8.37 8.44 8.45 8.47 8.58 8.70 8.71
8.87 8.91 8.93 8.94 8.95 8.96 8.98 8.98 8.98 9.09 9.19 9.22 9.24 9.25 9.26 9.31
9.33 9.39 9.44 9.49 9.59 9.60 9.74 9.84 9.88 9.89 10.02 10.03 10.08 10.10 10.10 10.16
10.23 10.29 10.34 10.42 10.64
```

| Group | Modes | From (THz) | To (THz) | Geometric mean (THz) | Share on Si | Share on Cu | Share on Zn |
| --- | --- | --- | --- | --- | --- | --- | --- |
| 1 | 18 | 0.93 | 2.28 | 1.83 | 0.04 | 0.48 | 0.48 |
| 2 | 50 | 2.34 | 3.40 | 2.90 | 0.03 | 0.49 | 0.48 |
| 3 | 73 | 3.47 | 4.84 | 4.13 | 0.04 | 0.64 | 0.33 |
| 4 | 72 | 4.91 | 6.93 | 5.82 | 0.05 | 0.46 | 0.50 |
| 5 | 48 | 8.21 | 10.64 | 9.28 | 0.82 | 0.13 | 0.05 |

At rest, on a 3×3×3 mesh of 14 distinct wave vectors, VASP gave the lines below. Each batch of displaced runs had its own run at rest, so n and P can differ in their last digits from those shown.

```
       N       E                     dE             d eps       ncg     rms          rms(c)
DAV:   1    -0.838671907434E+03   -0.83867E+03   -0.19471E+01 24120   0.253E+01    0.947E+00
DAV:   2    -0.837985614483E+03    0.68629E+00   -0.62154E+00 21795   0.264E+01    0.563E+00
DAV:   3    -0.837993297187E+03   -0.76827E-02   -0.14661E+00 19860   0.146E+01    0.363E+00
DAV:   4    -0.837977741599E+03    0.15556E-01   -0.23030E-01 19125   0.659E+00    0.222E+00
DAV:   5    -0.837982746256E+03   -0.50047E-02   -0.10810E-01 22845   0.411E+00    0.552E-01
DAV:   6    -0.837978969899E+03    0.37764E-02   -0.42555E-02 21165   0.269E+00    0.292E-01
DAV:   7    -0.837978834481E+03    0.13542E-03   -0.96101E-03 21330   0.772E-01    0.184E-01
DAV:   8    -0.837978913956E+03   -0.79475E-04   -0.25178E-03 19545   0.319E-01    0.772E-02
DAV:   9    -0.837978819124E+03    0.94832E-04   -0.66229E-04 20580   0.305E-01    0.606E-02
DAV:  10    -0.837978832194E+03   -0.13070E-04   -0.15592E-04 23085   0.120E-01    0.342E-02
DAV:  11    -0.837978827693E+03    0.45011E-05   -0.47476E-05 12600   0.574E-02
   1 F= -.83797883E+03 E0= -.83790874E+03  d E =-.140180E+00
 E-fermi :   7.4558
```

The root mean square force is 0.022 eV/Å. The levels within 0.45 eV of the Fermi level, measured from it, are:

```
Γ: −0.404 −0.369 −0.294 −0.242 −0.129 −0.104 −0.089 0.084 0.141 0.146 0.155 0.193 0.209 0.370
(0, 0, 0.333): −0.302 −0.161 0.005 0.088 0.202 0.282 0.330
(0, 0.333, −0.333): −0.279 −0.253 0.084
(0, 0.333, 0): −0.413 −0.323 −0.077 0.170 0.252 0.313 0.407
(0, 0.333, 0.333): −0.366 −0.333 −0.233 −0.139 0.128 0.198 0.262
(0.333, −0.333, −0.333): −0.390 −0.345 −0.238 −0.189 −0.159 −0.100 0.172 0.386
(0.333, −0.333, 0): −0.431 −0.347 −0.262 −0.083 0.206 0.216 0.371
(0.333, −0.333, 0.333): −0.432 −0.346 −0.222 −0.203 −0.145 −0.077 0.129 0.403
(0.333, 0, −0.333): −0.294 −0.258 −0.079 −0.010 0.150 0.157 0.374 0.431 0.445
(0.333, 0, 0): −0.439 −0.393 −0.041 0.112 0.201 0.350
(0.333, 0, 0.333): −0.439 −0.393 −0.041 0.112 0.201 0.350
(0.333, 0.333, −0.333): −0.390 −0.345 −0.238 −0.189 −0.159 −0.100 0.172 0.386
(0.333, 0.333, 0): −0.432 −0.346 −0.222 −0.203 −0.145 −0.077 0.129 0.403
(0.333, 0.333, 0.333): −0.431 −0.347 −0.262 −0.083 0.206 0.216 0.371
```

With Gaussians of 0.15 eV this mesh has n = 7.0180 states per eV and spin, and its pairs of different states have the weight P = 43.8378 per eV².

As an example of the elements, these are the sizes in meV of pattern 1's ΔH among the levels nearest the Fermi level at Γ, which lie at −0.129, −0.104, −0.089, 0.084, 0.141 and 0.146 eV:

```
Group 1
   0.57    0.27    1.25    0.08    2.53    1.06
   0.27    8.11    2.75    2.33    0.05    2.69
   1.25    2.75    9.31    1.87    0.05    5.78
   0.08    2.33    1.87    7.03    1.62    2.12
   2.53    0.05    0.05    1.62   10.66    0.11
   1.06    2.69    5.78    2.12    0.11    7.91
Group 2
   1.38    1.34    1.85    1.32    2.58    0.53
   1.34    1.65    0.02    1.69    3.34    3.57
   1.85    0.02    0.27    3.74    0.06    0.45
   1.32    1.69    3.74    0.59    0.96    0.97
   2.58    3.34    0.06    0.96    2.62    1.38
   0.53    3.57    0.45    0.97    1.38    0.68
Group 3
   5.86    4.56    1.69    2.37    3.94    7.31
   4.56    9.24    4.39    1.07    3.16    3.88
   1.69    4.39    1.47    0.34    1.58    0.15
   2.37    1.07    0.34    1.10    2.44    3.47
   3.94    3.16    1.58    2.44    2.34    0.48
   7.31    3.88    0.15    3.47    0.48    4.60
Group 4
   1.03    5.62    0.99    2.16    0.76    1.05
   5.62    3.61    0.50    0.65    1.87    1.29
   0.99    0.50    1.79    4.17    2.79    4.28
   2.16    0.65    4.17    0.50    0.43    4.17
   0.76    1.87    2.79    0.43    1.74    0.08
   1.05    1.29    4.28    4.17    0.08    2.38
Group 5
   1.11    6.00    3.91    4.18    9.58    2.16
   6.00    0.34    4.12    2.01    0.63    1.86
   3.91    4.12    1.91    0.26    1.24    2.90
   4.18    2.01    0.26    0.78    2.97    1.13
   9.58    0.63    1.24    2.97    0.22    0.69
   2.16    1.86    2.90    1.13    0.69    4.55
```

Pattern 1. VASP's last line for each group, forward and then reversed:

```
   1 F= -.83797098E+03 E0= -.83790020E+03  d E =-.141557E+00
   1 F= -.83796787E+03 E0= -.83789841E+03  d E =-.138920E+00
   1 F= -.83794955E+03 E0= -.83787961E+03  d E =-.139885E+00
   1 F= -.83795279E+03 E0= -.83788244E+03  d E =-.140699E+00
   1 F= -.83792543E+03 E0= -.83785556E+03  d E =-.139747E+00
   1 F= -.83792445E+03 E0= -.83785399E+03  d E =-.140916E+00
   1 F= -.83789359E+03 E0= -.83782365E+03  d E =-.139861E+00
   1 F= -.83789363E+03 E0= -.83782323E+03  d E =-.140783E+00
   1 F= -.83792311E+03 E0= -.83785326E+03  d E =-.139700E+00
   1 F= -.83792117E+03 E0= -.83785049E+03  d E =-.141369E+00
```

| Group | A² (meV) | DFT's work (meV) | S (meV²/eV²) | D (meV²) | Mean square (meV²) | Its λ |
| --- | --- | --- | --- | --- | --- | --- |
| 1 | 0.9810 | 18.69 | 237.181 | 17.759 | 6.768 | 0.0524 |
| 2 | 1.1082 | 54.92 | 340.007 | 5.191 | 7.474 | 0.0540 |
| 3 | 1.4826 | 108.26 | 502.622 | 14.448 | 11.793 | 0.0630 |
| 4 | 2.3257 | 169.62 | 436.526 | 8.841 | 9.835 | 0.0331 |
| 5 | 2.3625 | 113.30 | 671.502 | 4.702 | 14.151 | 0.0479 |

Pattern 2. VASP's last line for each group, forward and then reversed:

```
   1 F= -.83797177E+03 E0= -.83790104E+03  d E =-.141463E+00
   1 F= -.83796895E+03 E0= -.83789946E+03  d E =-.138976E+00
   1 F= -.83795029E+03 E0= -.83787985E+03  d E =-.140886E+00
   1 F= -.83794680E+03 E0= -.83787694E+03  d E =-.139719E+00
   1 F= -.83793371E+03 E0= -.83786357E+03  d E =-.140297E+00
   1 F= -.83793483E+03 E0= -.83786471E+03  d E =-.140239E+00
   1 F= -.83784890E+03 E0= -.83777946E+03  d E =-.138888E+00
   1 F= -.83784039E+03 E0= -.83776949E+03  d E =-.141808E+00
   1 F= -.83792952E+03 E0= -.83785881E+03  d E =-.141420E+00
   1 F= -.83793308E+03 E0= -.83786344E+03  d E =-.139281E+00
```

| Group | A² (meV) | DFT's work (meV) | S (meV²/eV²) | D (meV²) | Mean square (meV²) | Its λ |
| --- | --- | --- | --- | --- | --- | --- |
| 1 | 0.8727 | 16.36 | 239.144 | 15.778 | 6.590 | 0.0573 |
| 2 | 1.2021 | 60.22 | 347.278 | 7.450 | 7.870 | 0.0524 |
| 3 | 1.2039 | 89.38 | 304.593 | 4.014 | 6.626 | 0.0436 |
| 4 | 3.6681 | 268.12 | 794.646 | 11.585 | 17.408 | 0.0372 |
| 5 | 1.9835 | 95.13 | 536.242 | 4.414 | 11.373 | 0.0459 |

Pattern 3. VASP's last line for each group, forward and then reversed:

```
   1 F= -.83797015E+03 E0= -.83790063E+03  d E =-.139053E+00
   1 F= -.83797289E+03 E0= -.83790219E+03  d E =-.141393E+00
   1 F= -.83794349E+03 E0= -.83787308E+03  d E =-.140828E+00
   1 F= -.83794171E+03 E0= -.83787177E+03  d E =-.139874E+00
   1 F= -.83791849E+03 E0= -.83784786E+03  d E =-.141267E+00
   1 F= -.83791322E+03 E0= -.83784352E+03  d E =-.139399E+00
   1 F= -.83786792E+03 E0= -.83779754E+03  d E =-.140771E+00
   1 F= -.83787307E+03 E0= -.83780304E+03  d E =-.140065E+00
   1 F= -.83790360E+03 E0= -.83783121E+03  d E =-.144775E+00
   1 F= -.83791939E+03 E0= -.83785120E+03  d E =-.136378E+00
```

| Group | A² (meV) | DFT's work (meV) | S (meV²/eV²) | D (meV²) | Mean square (meV²) | Its λ |
| --- | --- | --- | --- | --- | --- | --- |
| 1 | 0.7554 | 14.38 | 176.124 | 13.685 | 5.080 | 0.0511 |
| 2 | 1.4341 | 71.79 | 435.534 | 5.129 | 9.407 | 0.0525 |
| 3 | 1.7118 | 126.26 | 419.463 | 6.948 | 9.280 | 0.0429 |
| 4 | 2.9208 | 216.61 | 537.022 | 13.572 | 12.396 | 0.0333 |
| 5 | 2.8124 | 134.85 | 695.587 | 47.085 | 19.299 | 0.0549 |

Here N = 4 × 1.9977 = 7.9907 per eV, which is kept at every width. Averaged over the patterns:

| Group | r | Frequency times √r (THz) | λ at 0.05 eV | λ at 0.1 eV | λ at 0.15 eV | λ at 0.2 eV | λ at 0.3 eV |
| --- | --- | --- | --- | --- | --- | --- | --- |
| 1 | 1.053 | 1.87 | 0.1076 | 0.0673 | 0.0536 | 0.0512 | 0.0513 |
| 2 | 0.998 | 2.90 | 0.0467 | 0.0507 | 0.0530 | 0.0546 | 0.0562 |
| 3 | 1.009 | 4.15 | 0.0556 | 0.0484 | 0.0498 | 0.0524 | 0.0553 |
| 4 | 1.019 | 5.87 | 0.0290 | 0.0337 | 0.0345 | 0.0349 | 0.0352 |
| 5 | 0.999 | 9.28 | 0.0468 | 0.0488 | 0.0496 | 0.0496 | 0.0490 |
| Sum |  |  | 0.2858 | 0.2489 | 0.2405 | 0.2428 | 0.2471 |

### The small supercell, of 44 atoms

Its vectors are 8.08, 8.08 and 8.55 Å long. The potential's phonons, in THz, are:

```
0.93 1.66 1.76 1.84 1.91 2.03 2.12 2.16 2.37 2.63 2.69 2.69 2.70 2.71 2.74 2.75
2.84 2.92 2.93 2.96 2.98 3.01 3.02 3.04 3.07 3.10 3.12 3.17 3.22 3.23 3.26 3.27
3.40 3.47 3.50 3.51 3.52 3.56 3.60 3.63 3.67 3.71 3.81 3.85 3.87 3.89 3.91 3.93
3.97 3.99 4.01 4.05 4.09 4.21 4.27 4.28 4.29 4.31 4.37 4.48 4.55 4.60 4.63 4.72
4.74 4.75 4.84 4.84 4.91 4.92 4.95 5.03 5.05 5.14 5.30 5.38 5.41 5.43 5.54 5.57
5.65 5.66 5.66 5.69 5.70 5.76 5.76 5.78 5.80 5.83 5.94 6.00 6.01 6.20 6.23 6.27
6.38 6.44 6.46 6.49 6.61 6.62 6.62 6.82 6.92 8.28 8.33 8.37 8.45 8.58 8.71 8.94
8.98 8.98 9.19 9.22 9.25 9.26 9.33 9.39 9.44 9.60 9.89 10.02 10.03 10.16 10.23 10.34
10.64
```

| Group | Modes | From (THz) | To (THz) | Geometric mean (THz) | Share on Si | Share on Cu | Share on Zn |
| --- | --- | --- | --- | --- | --- | --- | --- |
| 1 | 8 | 0.93 | 2.16 | 1.75 | 0.05 | 0.48 | 0.47 |
| 2 | 25 | 2.37 | 3.40 | 2.94 | 0.04 | 0.48 | 0.48 |
| 3 | 33 | 3.47 | 4.75 | 4.03 | 0.04 | 0.64 | 0.32 |
| 4 | 39 | 4.84 | 6.92 | 5.76 | 0.04 | 0.47 | 0.49 |
| 5 | 24 | 8.28 | 10.64 | 9.29 | 0.81 | 0.13 | 0.05 |

At rest, on a 3×3×3 mesh of 14 distinct wave vectors, VASP gave the lines below. Each batch of displaced runs had its own run at rest, so n and P can differ in their last digits from those shown.

```
       N       E                     dE             d eps       ncg     rms          rms(c)
DAV:   1    -0.421174799000E+03   -0.42117E+03   -0.22530E+01 10860   0.306E+01    0.192E+01
DAV:   2    -0.419928066025E+03    0.12467E+01   -0.26040E+01 10515   0.414E+01    0.128E+01
DAV:   3    -0.418842799881E+03    0.10853E+01   -0.54221E+00 11715   0.227E+01    0.267E+00
DAV:   4    -0.418863504127E+03   -0.20704E-01   -0.43432E-01 11220   0.737E+00    0.218E+00
DAV:   5    -0.418870118423E+03   -0.66143E-02   -0.88465E-02 10290   0.371E+00    0.137E+00
DAV:   6    -0.418866872247E+03    0.32462E-02   -0.38073E-02 10245   0.261E+00    0.377E-01
DAV:   7    -0.418867315315E+03   -0.44307E-03   -0.18240E-02 12345   0.125E+00    0.145E-01
DAV:   8    -0.418867408124E+03   -0.92810E-04   -0.16975E-03 11535   0.284E-01    0.131E-01
DAV:   9    -0.418867388963E+03    0.19161E-04   -0.25687E-04 12045   0.139E-01    0.556E-02
DAV:  10    -0.418867443665E+03   -0.54702E-04   -0.61628E-05 10515   0.845E-02    0.277E-02
DAV:  11    -0.418867467579E+03   -0.23914E-04   -0.73941E-05 10365   0.815E-02    0.227E-02
DAV:  12    -0.418867467503E+03    0.76194E-07   -0.84627E-06  4620   0.322E-02
   1 F= -.41886747E+03 E0= -.41882779E+03  d E =-.793573E-01
 E-fermi :   7.5258
```

The root mean square force is 0.014 eV/Å. The levels within 0.45 eV of the Fermi level, measured from it, are:

```
Γ: −0.366 −0.318 −0.188 −0.176 0.072 0.074 0.122 0.137 0.298
(0, 0, 0.333): −0.373 0.208 0.260
(0, 0.333, −0.333): −0.416 −0.263 0.099 0.318
(0, 0.333, 0): −0.159 0.134 0.146 0.296 0.402
(0, 0.333, 0.333): −0.417 −0.220 0.056 0.335
(0.333, −0.333, −0.333): 0.180 0.244 0.340
(0.333, −0.333, 0): −0.350 −0.324
(0.333, −0.333, 0.333): −0.435 0.059 0.190 0.447
(0.333, 0, −0.333): −0.417 −0.220 0.056 0.335
(0.333, 0, 0): −0.159 0.134 0.146 0.296 0.402
(0.333, 0, 0.333): −0.416 −0.263 0.099 0.318
(0.333, 0.333, −0.333): 0.040 0.280
(0.333, 0.333, 0): −0.362 −0.148 −0.081 0.086 0.303
(0.333, 0.333, 0.333): 0.040 0.280
```

With Gaussians of 0.15 eV this mesh has n = 3.7909 states per eV and spin, and its pairs of different states have the weight P = 12.5731 per eV².

As an example of the elements, these are the sizes in meV of pattern 1's ΔH among the levels nearest the Fermi level at Γ, which lie at −0.188, −0.176, 0.072, 0.074, 0.122 and 0.137 eV:

```
Group 1
   0.98    0.51    4.22    2.16    1.49    0.75
   0.51   13.00    0.09    4.32    2.46    4.64
   4.22    0.09   17.64    0.17    5.08    1.55
   2.16    4.32    0.17   12.41    0.88    1.26
   1.49    2.46    5.08    0.88    5.32    0.15
   0.75    4.64    1.55    1.26    0.15    2.51
Group 2
   0.25    1.53    6.32    8.87    2.17    8.10
   1.53   13.89    5.05    5.21    0.30    2.54
   6.32    5.05    4.85    4.03    1.83    3.64
   8.87    5.21    4.03    3.93    4.50    1.15
   2.17    0.30    1.83    4.50    4.20    9.88
   8.10    2.54    3.64    1.15    9.88    5.90
Group 3
   2.65    1.32    1.11    5.82    0.88    2.94
   1.32   12.79    0.11    3.65    7.74    2.54
   1.11    0.11    1.75    2.33    0.72    2.15
   5.82    3.65    2.33    5.96    5.42   13.38
   0.88    7.74    0.72    5.42   12.43    0.91
   2.94    2.54    2.15   13.38    0.91    2.88
Group 4
   8.60    4.41    9.14    6.58    2.54   11.82
   4.41    0.42    8.36    2.96    3.00    1.66
   9.14    8.36    6.66    1.75    7.74    6.77
   6.58    2.96    1.75    4.18    2.19    0.41
   2.54    3.00    7.74    2.19    7.40    0.64
  11.82    1.66    6.77    0.41    0.64   14.05
Group 5
  20.00    5.75   17.00    4.42    2.80    0.96
   5.75    3.02    0.64    7.39    3.96   12.22
  17.00    0.64    1.43    0.72   10.10    7.04
   4.42    7.39    0.72   10.22    9.41    1.61
   2.80    3.96   10.10    9.41    0.44    9.75
   0.96   12.22    7.04    1.61    9.75    0.12
```

Pattern 1. VASP's last line for each group, forward and then reversed:

```
   1 F= -.41886102E+03 E0= -.41882153E+03  d E =-.789828E-01
   1 F= -.41886280E+03 E0= -.41882294E+03  d E =-.797218E-01
   1 F= -.41884364E+03 E0= -.41880328E+03  d E =-.807214E-01
   1 F= -.41884061E+03 E0= -.41880156E+03  d E =-.780984E-01
   1 F= -.41883516E+03 E0= -.41879571E+03  d E =-.788884E-01
   1 F= -.41883828E+03 E0= -.41879837E+03  d E =-.798210E-01
   1 F= -.41878272E+03 E0= -.41874290E+03  d E =-.796496E-01
   1 F= -.41878352E+03 E0= -.41874389E+03  d E =-.792451E-01
   1 F= -.41881948E+03 E0= -.41877960E+03  d E =-.797649E-01
   1 F= -.41882438E+03 E0= -.41878469E+03  d E =-.793863E-01
```

| Group | A² (meV) | DFT's work (meV) | S (meV²/eV²) | D (meV²) | Mean square (meV²) | Its λ |
| --- | --- | --- | --- | --- | --- | --- |
| 1 | 1.2695 | 10.75 | 197.983 | 40.791 | 18.880 | 0.0538 |
| 2 | 2.0201 | 50.77 | 274.205 | 31.731 | 23.050 | 0.0451 |
| 3 | 1.8347 | 61.69 | 383.607 | 24.316 | 29.735 | 0.0635 |
| 4 | 4.2264 | 169.47 | 454.046 | 22.797 | 34.447 | 0.0315 |
| 5 | 3.7892 | 91.31 | 679.736 | 81.509 | 57.497 | 0.0607 |

Pattern 2. VASP's last line for each group, forward and then reversed:

```
   1 F= -.41886238E+03 E0= -.41882251E+03  d E =-.797321E-01
   1 F= -.41886038E+03 E0= -.41882090E+03  d E =-.789674E-01
   1 F= -.41885638E+03 E0= -.41881661E+03  d E =-.795490E-01
   1 F= -.41885605E+03 E0= -.41881645E+03  d E =-.792078E-01
   1 F= -.41882986E+03 E0= -.41878994E+03  d E =-.798457E-01
   1 F= -.41882637E+03 E0= -.41878697E+03  d E =-.788031E-01
   1 F= -.41879577E+03 E0= -.41875684E+03  d E =-.778628E-01
   1 F= -.41879276E+03 E0= -.41875230E+03  d E =-.809279E-01
   1 F= -.41883513E+03 E0= -.41879542E+03  d E =-.794195E-01
   1 F= -.41883629E+03 E0= -.41879654E+03  d E =-.795120E-01
```

| Group | A² (meV) | DFT's work (meV) | S (meV²/eV²) | D (meV²) | Mean square (meV²) | Its λ |
| --- | --- | --- | --- | --- | --- | --- |
| 1 | 1.3429 | 12.16 | 215.413 | 41.109 | 20.133 | 0.0542 |
| 2 | 0.8849 | 22.92 | 139.774 | 12.208 | 11.253 | 0.0503 |
| 3 | 2.3315 | 79.09 | 455.806 | 30.267 | 35.504 | 0.0596 |
| 4 | 3.6596 | 146.97 | 316.465 | 38.319 | 26.815 | 0.0283 |
| 5 | 2.6536 | 63.66 | 434.973 | 19.636 | 32.724 | 0.0493 |

Pattern 3. VASP's last line for each group, forward and then reversed:

```
   1 F= -.41886377E+03 E0= -.41882393E+03  d E =-.796844E-01
   1 F= -.41886201E+03 E0= -.41882249E+03  d E =-.790418E-01
   1 F= -.41886255E+03 E0= -.41882258E+03  d E =-.799431E-01
   1 F= -.41885995E+03 E0= -.41882055E+03  d E =-.788054E-01
   1 F= -.41883198E+03 E0= -.41879261E+03  d E =-.787376E-01
   1 F= -.41883461E+03 E0= -.41879468E+03  d E =-.798627E-01
   1 F= -.41881006E+03 E0= -.41876967E+03  d E =-.807620E-01
   1 F= -.41881473E+03 E0= -.41877571E+03  d E =-.780424E-01
   1 F= -.41884017E+03 E0= -.41880085E+03  d E =-.786511E-01
   1 F= -.41883812E+03 E0= -.41879793E+03  d E =-.803746E-01
```

| Group | A² (meV) | DFT's work (meV) | S (meV²/eV²) | D (meV²) | Mean square (meV²) | Its λ |
| --- | --- | --- | --- | --- | --- | --- |
| 1 | 0.9927 | 8.93 | 157.165 | 30.388 | 14.738 | 0.0537 |
| 2 | 0.5105 | 12.63 | 98.108 | 11.031 | 8.207 | 0.0636 |
| 3 | 2.0408 | 68.27 | 451.637 | 34.133 | 35.697 | 0.0685 |
| 4 | 2.7105 | 110.47 | 288.164 | 30.633 | 23.884 | 0.0340 |
| 5 | 2.3866 | 56.84 | 431.154 | 37.697 | 34.718 | 0.0582 |

Here N = 2 × 1.9977 = 3.9954 per eV, which is kept at every width. Averaged over the patterns:

| Group | r | Frequency times √r (THz) | λ at 0.05 eV | λ at 0.1 eV | λ at 0.15 eV | λ at 0.2 eV | λ at 0.3 eV |
| --- | --- | --- | --- | --- | --- | --- | --- |
| 1 | 1.105 | 1.84 | 0.0875 | 0.0547 | 0.0539 | 0.0575 | 0.0610 |
| 2 | 1.011 | 2.96 | 0.0497 | 0.0486 | 0.0530 | 0.0563 | 0.0585 |
| 3 | 1.020 | 4.08 | 0.0506 | 0.0683 | 0.0639 | 0.0588 | 0.0541 |
| 4 | 1.034 | 5.85 | 0.0201 | 0.0287 | 0.0313 | 0.0333 | 0.0355 |
| 5 | 0.999 | 9.29 | 0.0458 | 0.0531 | 0.0561 | 0.0584 | 0.0578 |
| Sum |  |  | 0.2537 | 0.2534 | 0.2581 | 0.2644 | 0.2670 |

### The coupling and the temperature

| Gaussians' width (eV) | States per eV and atom at the Fermi level | λ in 88 atoms, at a fixed density of states | λ in 44 atoms, at a fixed density of states |
| --- | --- | --- | --- |
| 0.05 | 0.1816 | 0.286 | 0.254 |
| 0.1 | 0.1847 | 0.249 | 0.253 |
| 0.15 | 0.1807 | 0.240 | 0.258 |
| 0.2 | 0.1802 | 0.243 | 0.264 |
| 0.3 | 0.1843 | 0.247 | 0.267 |

The main supercell's patterns give 0.250, 0.236 and 0.235 at 0.15 eV, and their mean is λ = 0.240. Each group's standard deviation over the patterns, as a share of its mean and pooled over the supercells, is 0.04, 0.13, 0.17, 0.08 and 0.10. Times its part of λ and over √3, these give 0.0014, 0.0039, 0.0049, 0.0016 and 0.0029, which in quadrature are the sampling error. The other errors are the difference from the smaller supercell, the average's largest change over the widths at which its mesh keeps half its density of states, and the density of states' error, given above:

| Sampling | Difference from the smaller cell, its sampling included | Gaussians' width in the average | In the density of states | In quadrature |
| --- | --- | --- | --- | --- |
| 0.007 | 0.018 | 0.045 | 0.013 | 0.051 |

At 47.99 K for each THz the groups' frequencies are 90, 139, 199, 282 and 445 K. Weighted by their parts of λ, their logarithmic mean is ω_log = 191 K and their root mean square is ω₂ = 258 K.

Allen and Dynes's formula is Tc = f₁ f₂ (ω_log/1.2) exp[−1.04 (1 + λ)/(λ − μ* (1 + 0.62 λ))], with f₁ = [1 + (λ/(2.46 (1 + 3.8 μ*)))^(3/2)]^(1/3) and f₂ = 1 + (ω₂/ω_log − 1) λ²/(λ² + (1.82 (1 + 6.3 μ*) ω₂/ω_log)²). It is zero where the denominator isn't positive. For μ* = 0.1 the denominator is 0.126, f₁ = 1.006 and f₂ = 1.001. In K, at λ and at the two ends of its bar:

| Coulomb repulsion μ*, a setting | At λ = 0.24 | At λ = 0.19 | At λ = 0.29 |
| --- | --- | --- | --- |
| 0 | 0.76 | 0.24 | 1.6 |
| 0.1 | under 0.01 | under 0.01 | 0.07 |
| 0.13 | under 0.01 | under 0.01 | under 0.01 |
| 0.16 | under 0.01 | under 0.01 | under 0.01 |

The electrons' heat capacity is γT, with γ = (π²k²/3) × 0.1816 per eV and atom × (1 + λ) = 0.531 mJ/K² for a mole of atoms.

The density's relative error, 0.054, moves both factors, and λ's other errors come to 0.049, so γ's bar is 0.428 × √(0.049² + [0.054 × (1 + 2λ)]²) = 0.040 mJ/K². The smaller supercell has ω_log = 194 K.

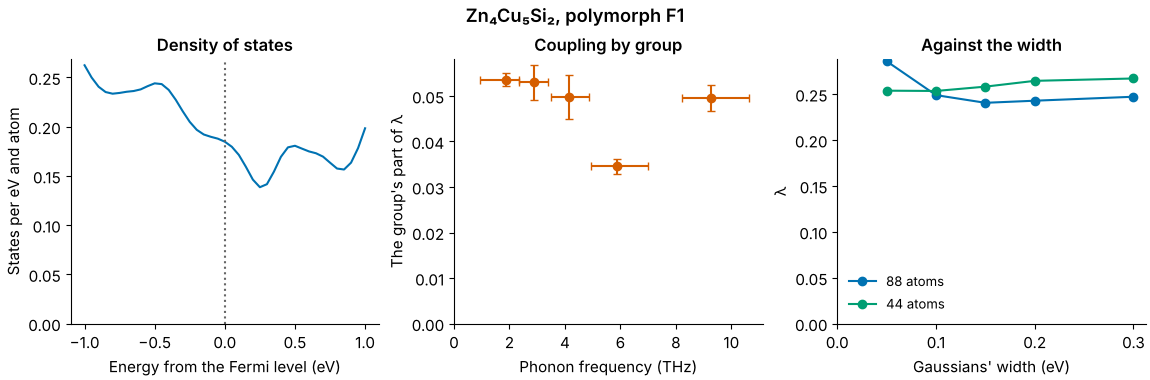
The density of states of both spins, with Gaussians of 0.1 eV (left). Each group of phonons' part of the coupling λ in the main supercell, with its range of frequencies and its sampling error (middle). The whole of λ against the width of the Gaussians that stand for the Fermi surface, at a fixed density of states (right).

### Limits

The main supercell holds 4 of the phonons' wave vectors, and the smaller one 2. In the smaller one, pairs of different states have 87% of the weight, against 89% in the main one, and the states' own shifts stand in for the rest.

The Coulomb repulsion μ* wasn't calculated, so the temperature is given for several settings, and always with the same mean phonon.

Every mode takes its group's mean correction to the stiffness, though the coupling itself softens the modes that couple most. Using the mean therefore tends to underestimate λ, which no bar covers.

The theory is isotropic and harmonic. Spin polarisation, spin fluctuations and spin–orbit coupling are left out, and no bar covers those or the functional's error.

### Wall time and hardware

Phonons by finite displacements in PET-MAD, supercells of 88 and 44 atoms: 742 s of wall time on 16 virtual x86-64 CPUs (Intel(R) Xeon(R) Processor), loading included
VASP, r²SCAN+rVV10, 22 atoms on 243 wave vectors: 788 s of wall time on 60 virtual x86-64 CPUs
VASP, r²SCAN+rVV10, displaced supercell of 88 atoms on 14 wave vectors: a median of 1147 s of wall time each over 30 runs, on 60 virtual x86-64 CPUs
VASP, r²SCAN+rVV10, displaced supercell of 44 atoms on 14 wave vectors: a median of 194 s of wall time each over 30 runs, on 60 virtual x86-64 CPUs
